# Adsorption of small molecules: NaFeCuO2, polymorph S1

The nominal charges in NaFeCuO2 are Na +1, Fe +2, Cu +1 and O -2.

## Set-up

The slabs are cut from polymorph S1, in its state S107, as DFT relaxed it. Its indices are those of the surface energies.

The adsorption energy is E = E_both − E_slab − E_molecule, which is negative where the molecule binds. It bears on how the crystal takes to air, and on its use as a sensor or a catalyst.

The face is (0 1 −1), on its best cut. It is the upper side of the (0 1 −1) slab, whose other side differs and isn't searched. It is in a slab of 180 atoms whose surface cell is 9.02 by 19.12 Å at 85.5°, with one molecule in it. The sites are searched in PET-MAD, an open machine-learned potential trained on r²SCAN, with the D3 dispersion correction added. D3 alone treats Fe as Cu. In each try the molecule is turned at random, lowered at a random place until it touches, and relaxed together with 18 of the slab's atoms. Those over 4 Å under the top are held. So are the magnetic atoms and their nearest neighbours, out to 1.15 times each one's shortest distance, where PET-OMat had relaxed them, since PET-MAD has no spin. Any binding to them is therefore unsure, in either direction. Water is also started split, as OH and H. A molecule counts as split if its own bonds have changed. After each try the molecule is taken away and the face relaxed again. If that lies over 0.05 eV under the clean face, the molecule has also set off a change of the face, and E_slab is the changed face's energy. A try doesn't count if it gains over 6 eV, if it only swaps an H with the slab, or if the molecule or a piece of it ends over 4.5 Å from the slab.

## The search

PET-MAD returned −1092.5706 eV for the clean slab, and the following for the molecules alone.

| Molecule | Energy (eV) | Bonds (Å) |
| --- | --- | --- |
| H₂O | −15.3019 | O–H 0.96, O–H 0.96 |
| CO₂ | −24.7570 | C–O 1.16, C–O 1.16 |
| CO | −16.0395 | O–C 1.13 |
| NH₃ | −20.7768 | N–H 1.01, N–H 1.01, N–H 1.01 |

### H₂O

The contacts are the shortest distance from each of the molecule's elements to the slab, and name the molecule's atom first. The height is its mean above the face's outermost atom.

| Started | Ended | Energy (eV) | E_slab (eV) | Adsorption energy (eV) | Its bonds (Å) | Closest contacts (Å) | Height (Å) | Face's largest move (Å) | Counts |
| --- | --- | --- | --- | --- | --- | --- | --- | --- | --- |
| split | split | −1109.6282 | −1092.5706 | −1.756 | O–H 0.96 | O–Na 2.41, H–Na 2.42 | −1.49 | 0.32 | yes |
| split | split | −1109.5180 | −1092.5706 | −1.645 | O–H 0.96 | H–Na 2.11, O–Na 2.18 | 0.10 | 0.22 | yes, though still falling |
| whole | whole | −1108.8996 | −1092.5706 | −1.027 | O–H 0.96, O–H 1.04 | H–O 1.51, O–Na 2.35 | 1.84 | 0.07 | yes |
| whole | whole | −1108.8956 | −1092.5706 | −1.023 | O–H 0.96, O–H 1.06 | H–O 1.44, O–Na 2.31 | 0.43 | 0.16 | yes |
| whole | whole | −1108.7658 | −1092.5706 | −0.893 | O–H 0.97, O–H 0.99 | H–O 1.81, O–Fe 2.04 | 1.38 | 0.06 | yes |
| whole | whole | −1108.7393 | −1092.5706 | −0.867 | O–H 0.97, O–H 0.97 | O–Fe 2.04, H–O 2.06 | 0.72 | 0.09 | yes |
| split | whole | −1108.7379 | −1092.5706 | −0.865 | O–H 0.97, O–H 0.98 | H–O 1.95, O–Fe 2.04 | 0.72 | 0.09 | yes |
| whole | whole | −1108.6571 | −1092.5706 | −0.785 | O–H 0.97, O–H 0.98 | H–O 1.82, O–Fe 2.04 | 0.64 | 0.09 | yes |
| split | whole | −1108.6563 | −1092.5706 | −0.784 | O–H 0.96, O–H 0.99 | H–O 1.79, O–Fe 2.04 | 0.65 | 0.09 | yes |
| whole | whole | −1108.6499 | −1092.5706 | −0.777 | O–H 0.97, O–H 0.98 | H–O 1.82, O–Fe 2.04 | 0.64 | 0.10 | yes |
| split | whole | −1108.6398 | −1092.5706 | −0.767 | O–H 0.96, O–H 0.99 | H–O 1.81, O–Fe 2.05 | 0.67 | 0.08 | yes |
| whole | whole | −1108.6275 | −1092.5706 | −0.755 | O–H 0.96, O–H 0.97 | O–Na 2.37, H–Na 2.86 | 0.78 | 0.05 | yes |
| split | split | −1108.5698 | −1092.5706 | −0.697 | O–H 0.96 | H–O 1.01, O–Fe 1.91 | 1.18 | 0.07 | yes |
| split | split | −1108.1985 | −1092.5706 | −0.326 | O–H 0.96 | H–Fe 1.50, O–Fe 1.88 | 0.50 | 1.49 | yes |

### CO₂

| Started | Ended | Energy (eV) | E_slab (eV) | Adsorption energy (eV) | Its bonds (Å) | Closest contacts (Å) | Height (Å) | Face's largest move (Å) | Counts |
| --- | --- | --- | --- | --- | --- | --- | --- | --- | --- |
| whole | whole | −1117.8980 | −1092.5706 | −0.570 | C–O 1.16, C–O 1.17 | O–Fe 2.21, C–Fe 2.73 | 1.28 | 0.05 | yes |
| whole | whole | −1117.8960 | −1092.5706 | −0.568 | C–O 1.15, C–O 1.17 | O–Na 2.54, C–O 2.94 | 2.59 | 0.04 | yes |
| whole | whole | −1117.8910 | −1092.5706 | −0.563 | C–O 1.15, C–O 1.17 | O–Fe 2.20, C–O 2.72 | 1.29 | 0.05 | yes |
| whole | whole | −1117.8356 | −1092.5706 | −0.508 | C–O 1.15, C–O 1.17 | O–Na 2.39, C–Na 2.98 | 2.51 | 0.06 | yes |
| whole | whole | −1117.8162 | −1092.5706 | −0.489 | C–O 1.15, C–O 1.17 | O–Na 2.51, C–O 2.71 | 1.17 | 0.13 | yes |
| whole | whole | −1117.7843 | −1092.5706 | −0.457 | C–O 1.16, C–O 1.17 | O–Fe 2.19, C–O 2.77 | 1.27 | 0.07 | yes |
| whole | whole | −1117.6711 | −1092.5706 | −0.344 | C–O 1.16, C–O 1.16 | O–Na 2.69, C–O 2.84 | 1.21 | 0.08 | yes |

### CO

| Started | Ended | Energy (eV) | E_slab (eV) | Adsorption energy (eV) | Its bonds (Å) | Closest contacts (Å) | Height (Å) | Face's largest move (Å) | Counts |
| --- | --- | --- | --- | --- | --- | --- | --- | --- | --- |
| whole | whole | −1110.3675 | −1092.5706 | −1.757 | O–C 1.15 | C–Fe 1.73, O–Fe 2.89 | 0.96 | 0.03 | yes |
| whole | whole | −1110.0427 | −1092.5706 | −1.433 | O–C 1.15 | C–Fe 1.74, O–Fe 2.89 | 1.79 | 0.03 | yes |
| whole | whole | −1108.9200 | −1092.5706 | −0.310 | O–C 1.15 | C–Fe 2.49, O–O 3.30 | 1.54 | 0.05 | yes, though still falling |
| whole | whole | −1108.9008 | −1092.5706 | −0.291 | O–C 1.13 | C–Na 2.57, O–Na 3.57 | 2.76 | 0.04 | yes |
| whole | whole | −1108.8161 | −1092.5706 | −0.206 | O–C 1.14 | C–Na 2.57, O–Na 3.38 | 1.24 | 0.08 | yes |
| whole | whole | −1108.8138 | −1092.5706 | −0.204 | O–C 1.13 | C–Na 2.85, O–Fe 3.32 | 1.80 | 0.04 | yes |
| whole | whole | −1108.7970 | −1092.5706 | −0.187 | O–C 1.14 | C–O 2.42, O–O 2.87 | 1.15 | 0.13 | yes, though still falling |

### NH₃

| Started | Ended | Energy (eV) | E_slab (eV) | Adsorption energy (eV) | Its bonds (Å) | Closest contacts (Å) | Height (Å) | Face's largest move (Å) | Counts |
| --- | --- | --- | --- | --- | --- | --- | --- | --- | --- |
| whole | whole | −1114.4350 | −1092.5706 | −1.088 | N–H 1.01, N–H 1.01, N–H 1.01 | N–Fe 1.97, H–O 2.39 | 0.91 | 0.13 | yes |
| whole | whole | −1114.4333 | −1092.5706 | −1.086 | N–H 1.01, N–H 1.01, N–H 1.01 | N–Fe 1.98, H–O 2.39 | 0.91 | 0.12 | yes |
| whole | whole | −1114.4231 | −1092.5706 | −1.076 | N–H 1.01, N–H 1.01, N–H 1.01 | N–Fe 1.98, H–O 2.44 | 0.92 | 0.13 | yes |
| whole | whole | −1114.0321 | −1092.5706 | −0.685 | N–H 1.01, N–H 1.02, N–H 1.02 | H–O 2.32, N–Na 2.44 | 2.37 | 0.05 | yes |
| whole | whole | −1113.9622 | −1092.5706 | −0.615 | N–H 1.01, N–H 1.01, N–H 1.01 | N–Na 2.49, H–Na 2.84 | 1.00 | 0.17 | yes |
| whole | whole | −1113.8004 | −1092.5706 | −0.453 | N–H 1.01, N–H 1.01, N–H 1.01 | H–O 2.41, N–Na 2.47 | 1.92 | 0.13 | yes |
| whole | whole | −1113.5850 | −1092.5706 | −0.238 | N–H 1.01, N–H 1.01, N–H 1.02 | H–O 2.02, N–Na 2.75 | 2.34 | 0.03 | yes |

For the most strongly bound try, CO, E = −1110.3675 − (−1092.5706) − (−16.0395) = −1.757 eV. The whole search took 12 minutes on a machine with 60 CPU cores.

## Result

| Molecule | PET-MAD (eV) | Closest contacts (Å) |
| --- | --- | --- |
| CO | −1.76 | C–Fe 1.73, O–Fe 2.89 |
| H₂O, split | −1.76 | O–Na 2.41, H–Na 2.42 |
| NH₃ | −1.09 | N–Fe 1.97, H–O 2.39 |
| H₂O | −1.03 | H–O 1.51, O–Na 2.35 |
| CO₂ | −0.57 | O–Fe 2.21, C–Fe 2.73 |

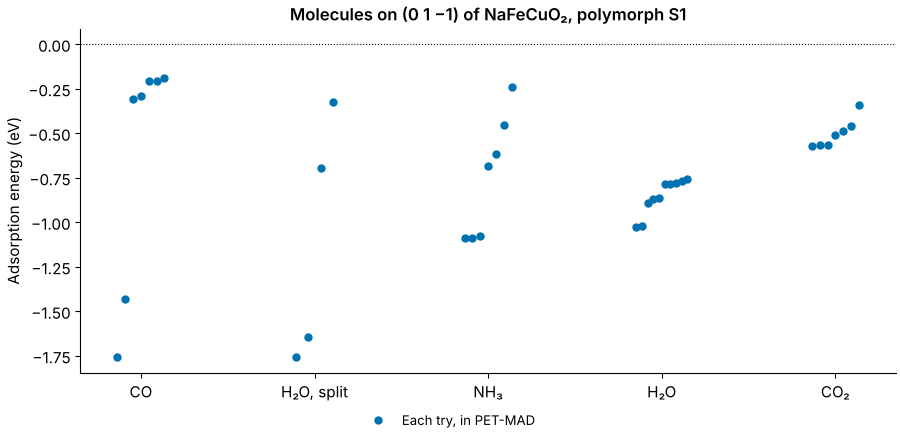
The adsorption energy at the end of each try that counts. Below zero the molecule is bound.

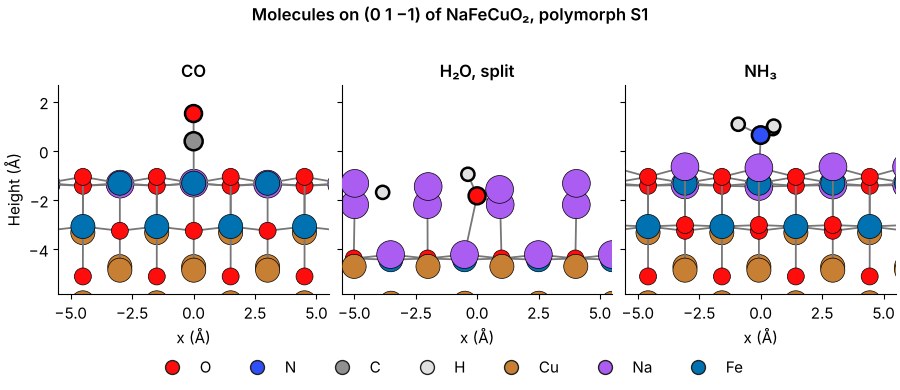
The geometries of the most strongly bound molecules in PET-MAD, seen along y, with a slice of the slab 7.2 Å deep. The molecule's atoms have heavy outlines and are drawn in front, and heights are from the face's outermost atom, which can lie outside the slice.

## Limits

These are static energies at 0 K for one molecule in each cell, with no zero-point energy or entropy. No barrier to splitting was calculated, and a search from random starts can miss the lowest site. Molecules with a spin, such as O₂, were left out, as PET-MAD has none. CO₂ was only started straight, and its lowest try stayed nearly so. Bent and bonded to the face, it might bind far more strongly. No try has a value in DFT, so these have no error bar.

## Warnings and later runs

These are from the report's output for this calculation, and apply here too.

PET-MAD usually overbinds CO₂. On other faces, DFT bound it more weakly in 95% of 257 checks, by a median of 0.15 eV, or 28%.
